# Core-level photoemission: Na4SrTe2F2, polymorph F1

The nominal charges in Na4SrTe2F2 are Na +1, Sr +2, Te -2 and F -1.

A core electron's binding energy is the cost of taking it out, and has two parts. The first is the depth of its level in the ground state, which follows the electrostatic potential at the atom. The second is the energy that the other electrons gain as they screen the hole. The second's change between crystals can outweigh the first's, so both are calculated. What the hole adds to the depth is E(hole) − E(ground) + the level in that supercell + the images' correction, or in a metal less the Fermi level in place of that correction. Softer PAW files move the zero of all levels, so a supercell's level differs from that in the crystal's own cell.

The depths come from the crystal's own cell, in r²SCAN at a cutoff of 500 eV, on the structure that r²SCAN+rVV10 relaxed. They are repeated in LAK, a meta-GGA of another design, for an error bar. A level includes exchange and correlation, and feels the potential over its own shell, so its shifts differ from shell to shell, and from those of the electrostatic potential at the core. The holes are made one at a time in supercells, in the same functional at 450 eV with the atoms held, and with softer PAW files for the atoms that only screen. They are made on sites that are picked to differ in depth and in neighbours, and each other site takes the screening of the one that is most like it in both.

Every energy with a hole holds a constant of that atom's PAW file, so the sums below aren't binding energies, and only their differences between crystals or sites have meaning. Each crystal's energies are counted from its own valence top, or from its Fermi level if it has no gap. A spectrometer counts from the Fermi level, whose place in a gap depends on the sample, so a measurement would shift all of one insulator's lines together, and their spacings are the safer test. Spin–orbit partners, multiplets and satellites aren't calculated.

Ordering of polymorph F1: F1-1, Cmcm, 18 atoms, standing for orderings with 100% of the polymorph's weight at 300 K.

For reference, Na2Te and SrF2 are relaxed in the same way and put through the same calculation. They made up the lowest mixture of competing phases at 0 K in the learned potential of the structure search. DFT may favour another mixture, so a sample that split could hold other phases, with other spectra.

## Na4SrTe2F2, polymorph F1, ordering F1-1

Within 0.02 Å its space group is Cmcm, and its cell of 18 atoms has these vectors in Å, which fix x, y and z: a₁ = (4.5596, 0.0000, 0.0000); a₂ = (0.0000, 0.0000, 6.6119); a₃ = (2.2798, -13.1303, 0.0000). Each atom's number in VASP's tables for this cell (a supercell has its own), its site and its fractional coordinates are:

```
  1 F1    0.67926 0.75000 0.64148
  2 F1    0.32074 0.25000 0.35852
  3 F2    0.43777 0.75000 0.12446
  4 F2    0.56223 0.25000 0.87554
  5 Na1   0.62403 0.49773 0.75194
  6 Na1   0.37597 0.99773 0.24806
  7 Na2   0.93874 0.75000 0.12253
  8 Na2   0.06127 0.25000 0.87747
  9 Na3   0.50000 0.50000 0.00000
 10 Na3   0.50000 0.00000 0.00000
 11 Na1   0.62403 0.00227 0.75194
 12 Na1   0.37597 0.50227 0.24806
 13 Sr1   0.21305 0.75000 0.57391
 14 Sr1   0.78695 0.25000 0.42609
 15 Te1   0.93675 0.25000 0.12650
 16 Te1   0.06325 0.75000 0.87350
 17 Te2   0.81242 0.75000 0.37516
 18 Te2   0.18758 0.25000 0.62483
```

| Site | Atoms in the cell | Neighbours (within 1.2 times either atom's nearest, as they are or scaled by covalent radii, with no atom but hydrogen between; a cation among anions lists only those) |
| --- | --- | --- |
| F1 | 2 | 2 Na at 2.21 Å; 2 Sr at 2.45 Å; 3 Te at 3.50–3.81 Å |
| F2 | 2 | 6 Na at 2.28–2.32 Å |
| Na1 | 4 | 2 F at 2.21–2.31 Å; 4 Te at 3.24–3.27 Å |
| Na2 | 2 | 2 F at 2.28 Å; 4 Te at 3.27–3.32 Å |
| Na3 | 2 | 2 F at 2.32 Å; 4 Te at 3.27 Å |
| Sr1 | 2 | 2 F at 2.45 Å; 4 Te at 3.37–3.47 Å; 1 Te at 3.93 Å |
| Te1 | 2 | 11 Na at 3.24–3.31 Å; 2 F at 3.81 Å; 1 Sr at 3.93 Å |
| Te2 | 2 | 5 Na at 3.27–3.32 Å; 4 Sr at 3.37–3.47 Å; 1 F at 3.50 Å |

The ground state in r²SCAN, on a 5×4×2 mesh, where the highest filled level is at 2.6551 and the lowest empty one at 5.7739 eV. Its core levels, by atom, are:

```
       N       E                     dE             d eps       ncg     rms          rms(c)
DAV:  10    -0.220684345428E+03    0.16913E-05   -0.93659E-06  2992   0.198E-02
   1 F= -.22068435E+03 E0= -.22068435E+03  d E =-.559694E-14

the core state eigenenergies are
   1-  1s   -667.0153
   2-  1s   -667.0157
   3-  1s   -667.0829
   4-  1s   -667.0827
   5-  1s  -1044.4176  2s    -53.6086
   6-  1s  -1044.4180  2s    -53.6090
   7-  1s  -1044.6327  2s    -53.8139
   8-  1s  -1044.6325  2s    -53.8137
   9-  1s  -1044.5783  2s    -53.7545
  10-  1s  -1044.5783  2s    -53.7545
  11-  1s  -1044.4176  2s    -53.6086
  12-  1s  -1044.4180  2s    -53.6090
  13-  1s -16011.7788  2s  -2178.6480  2p  -1939.8473  3s   -338.0902  3p   -259.7412
       3d   -129.9978
  14-  1s -16011.7788  2s  -2178.6481  2p  -1939.8474  3s   -338.0902  3p   -259.7412
       3d   -129.9978
  15-  1s -31736.0848  2s  -4885.4970  2p  -4391.1171  3s   -976.1931  3p   -814.2935
       3d   -569.6788  4s   -163.4079  4p   -112.6948  4d    -38.1532
  16-  1s -31736.0846  2s  -4885.4967  2p  -4391.1169  3s   -976.1928  3p   -814.2933
       3d   -569.6785  4s   -163.4076  4p   -112.6946  4d    -38.1529
  17-  1s -31736.3132  2s  -4885.7297  2p  -4391.3492  3s   -976.4322  3p   -814.5326
       3d   -569.9173  4s   -163.6584  4p   -112.9466  4d    -38.4094
  18-  1s -31736.3128  2s  -4885.7293  2p  -4391.3489  3s   -976.4319  3p   -814.5323
       3d   -569.9169  4s   -163.6580  4p   -112.9462  4d    -38.4090
```

The ground state in LAK, on a 5×4×2 mesh, where the highest filled level is at 2.7787 and the lowest empty one at 6.0083 eV. Its core levels, by atom, are:

```
       N       E                     dE             d eps       ncg     rms          rms(c)
DAV:  15     0.104103317271E+03   -0.18264E-05   -0.81417E-07  2016   0.708E-03
   1 F= 0.10410332E+03 E0= 0.10410332E+03  d E =-.706418E-11

the core state eigenenergies are
   1-  1s   -667.9058
   2-  1s   -667.9062
   3-  1s   -668.0368
   4-  1s   -668.0366
   5-  1s  -1046.0448  2s    -55.2057
   6-  1s  -1046.0452  2s    -55.2061
   7-  1s  -1046.2507  2s    -55.4032
   8-  1s  -1046.2505  2s    -55.4030
   9-  1s  -1046.1954  2s    -55.3430
  10-  1s  -1046.1954  2s    -55.3430
  11-  1s  -1046.0448  2s    -55.2057
  12-  1s  -1046.0452  2s    -55.2061
  13-  1s -16028.1138  2s  -2187.1140  2p  -1949.2232  3s   -341.9508  3p   -263.3884
       3d   -133.1573
  14-  1s -16028.1139  2s  -2187.1141  2p  -1949.2232  3s   -341.9509  3p   -263.3884
       3d   -133.1574
  15-  1s -31759.6738  2s  -4898.7641  2p  -4405.4640  3s   -981.3950  3p   -819.6308
       3d   -575.6622  4s   -165.8846  4p   -115.0700  4d    -40.0136
  16-  1s -31759.6735  2s  -4898.7638  2p  -4405.4637  3s   -981.3948  3p   -819.6305
       3d   -575.6620  4s   -165.8843  4p   -115.0698  4d    -40.0134
  17-  1s -31759.9034  2s  -4898.9986  2p  -4405.6979  3s   -981.6370  3p   -819.8727
       3d   -575.9035  4s   -166.1399  4p   -115.3270  4d    -40.2760
  18-  1s -31759.9030  2s  -4898.9982  2p  -4405.6975  3s   -981.6366  3p   -819.8723
       3d   -575.9031  4s   -166.1395  4p   -115.3266  4d    -40.2756
```

A level's depth is the highest filled level less its own energy:

| Site | Shell | Depth in r²SCAN (eV) | Depth in LAK (eV) |
| --- | --- | --- | --- |
| F1 | 1s | 669.671 | 670.685 |
| F2 | 1s | 669.738 | 670.815 |
| Na1 | 1s | 1047.073 | 1048.824 |
| Na2 | 1s | 1047.288 | 1049.029 |
| Na3 | 1s | 1047.233 | 1048.974 |
| Sr1 | 3d | 132.653 | 135.936 |
| Te1 | 3d | 572.334 | 578.441 |
| Te2 | 3d | 572.572 | 578.682 |

Its holes are made in a supercell of 72 atoms, in which a hole's images lie at least 11.3 Å away. The electron leaves the cell, whose charge a uniform background cancels.

The charge's images are screened by the electrons' permittivity, which r²SCAN gives, for independent particles and at zero frequency, as:

```
  frequency dependent      REAL DIELECTRIC FUNCTION (independent particle, no local field effects) density-density
     E(ev)        X           Y           Z          XY          YZ          ZX
  --------------------------------------------------------------------------------------------------------------
    0.000000    4.135261    4.149543    4.300812    0.000000   -0.000000    0.000000
```

With it, Ewald's sum for a point charge in this supercell gives 0.416 eV, which the images have taken off the hole's energy and is added back.

A hole in F1's 1s shell, on a 2×2×2 mesh. The settings with the hole are below, and then the last cycles without it and with it.

```
ENCUT = 450
LREAL = Auto
NBANDS = 171
ISMEAR = 0
SIGMA = 0.03
METAGGA = R2SCAN
ICORELEVEL = 2
CLNT = 1
CLN = 1
CLL = 0
CLZ = 1
NELECT = 320.0

       N       E                     dE             d eps       ncg     rms          rms(c)
DAV:   6    -0.846331600203E+03   -0.17320E-04   -0.21374E-03  2685   0.115E-01    0.691E-02
DAV:   7    -0.846331569015E+03    0.31189E-04   -0.39019E-04  2055   0.495E-02
   1 F= -.84633157E+03 E0= -.84633157E+03  d E =-.573453E-25
the core state eigenenergies are
   1-  1s   -667.4423

       N       E                     dE             d eps       ncg     rms          rms(c)
DAV:  11    -0.102463212002E+04    0.63744E-04   -0.53259E-03  2835   0.139E-01    0.266E-01
DAV:  12    -0.102463209170E+04    0.28324E-04   -0.38047E-04  2400   0.412E-02
   1 F= -.10246321E+04 E0= -.10246321E+04  d E =-.355978E-19
```

VASP's list of core levels for the supercell without the hole has it at -667.4423 eV. So the hole adds (-1024.632) − (-846.332) + (-667.442) + 0.416 = -845.327 eV to the level's depth.

A hole in F2's 1s shell, on a 2×2×2 mesh. The settings with the hole are below, and then the last cycles without it and with it.

```
ENCUT = 450
LREAL = Auto
NBANDS = 171
ISMEAR = 0
SIGMA = 0.03
METAGGA = R2SCAN
ICORELEVEL = 2
CLNT = 1
CLN = 1
CLL = 0
CLZ = 1
NELECT = 320.0

       N       E                     dE             d eps       ncg     rms          rms(c)
DAV:   6    -0.846334131655E+03   -0.21313E-04   -0.21618E-03  2715   0.115E-01    0.705E-02
DAV:   7    -0.846334104666E+03    0.26989E-04   -0.37201E-04  2010   0.473E-02
   1 F= -.84633410E+03 E0= -.84633410E+03  d E =-.114902E-24
the core state eigenenergies are
   1-  1s   -667.5337

       N       E                     dE             d eps       ncg     rms          rms(c)
DAV:  12    -0.102430767000E+04   -0.37625E-03   -0.78898E-03  2445   0.146E-01    0.405E-01
DAV:  13    -0.102430773764E+04   -0.67639E-04   -0.49971E-04  2625   0.388E-02
   1 F= -.10243077E+04 E0= -.10243077E+04  d E =-.824582E-33
```

VASP's list of core levels for the supercell without the hole has it at -667.5337 eV. So the hole adds (-1024.308) − (-846.334) + (-667.534) + 0.416 = -845.091 eV to the level's depth.

A hole in Na1's 1s shell, on a 2×2×2 mesh. The settings with the hole are below, and then the last cycles without it and with it.

```
ENCUT = 450
LREAL = Auto
NBANDS = 174
ISMEAR = 0
SIGMA = 0.03
NELECT = 326.0
METAGGA = R2SCAN
ICORELEVEL = 2
CLNT = 2
CLN = 1
CLL = 0
CLZ = 1

       N       E                     dE             d eps       ncg     rms          rms(c)
DAV:   6    -0.846312125377E+03    0.57905E-04   -0.18973E-03  3480   0.110E-01    0.659E-02
DAV:   7    -0.846312093632E+03    0.31745E-04   -0.33648E-04  2670   0.450E-02
   1 F= -.84631209E+03 E0= -.84631209E+03  d E =-.623485E-14
the core state eigenenergies are
  17-  1s  -1044.5885  2s    -53.7740

       N       E                     dE             d eps       ncg     rms          rms(c)
DAV:  15    -0.103078171685E+04    0.21979E-03   -0.35183E-04  2880   0.421E-02    0.630E-02
DAV:  16    -0.103078171328E+04    0.35681E-05   -0.67069E-05  1920   0.212E-02
   1 F= -.10307817E+04 E0= -.10307817E+04  d E =-.328504E-46
```

VASP's list of core levels for the supercell without the hole has it at -1044.5885 eV. So the hole adds (-1030.782) − (-846.312) + (-1044.589) + 0.416 = -1228.642 eV to the level's depth.

A hole in Na2's 1s shell, on a 2×2×2 mesh. The settings with the hole are below, and then the last cycles without it and with it.

```
ENCUT = 450
LREAL = Auto
NBANDS = 174
ISMEAR = 0
SIGMA = 0.03
NELECT = 326.0
METAGGA = R2SCAN
ICORELEVEL = 2
CLNT = 2
CLN = 1
CLL = 0
CLZ = 1

       N       E                     dE             d eps       ncg     rms          rms(c)
DAV:   6    -0.846317805614E+03    0.35527E-04   -0.20123E-03  2655   0.111E-01    0.668E-02
DAV:   7    -0.846317770068E+03    0.35547E-04   -0.38365E-04  1920   0.474E-02
   1 F= -.84631777E+03 E0= -.84631777E+03  d E =-.110769E-13
the core state eigenenergies are
  17-  1s  -1044.7985  2s    -53.9742

       N       E                     dE             d eps       ncg     rms          rms(c)
DAV:  13    -0.103061188064E+04   -0.65038E-03   -0.46487E-03  2805   0.127E-01    0.142E-01
DAV:  14    -0.103061191446E+04   -0.33826E-04   -0.47635E-04  1980   0.380E-02
   1 F= -.10306119E+04 E0= -.10306119E+04  d E =-.316653E-37
```

VASP's list of core levels for the supercell without the hole has it at -1044.7985 eV. So the hole adds (-1030.612) − (-846.318) + (-1044.799) + 0.416 = -1228.677 eV to the level's depth.

A hole in Na3's 1s shell, on a 2×2×2 mesh. The settings with the hole are below, and then the last cycles without it and with it.

```
ENCUT = 450
LREAL = Auto
NBANDS = 174
ISMEAR = 0
SIGMA = 0.03
NELECT = 326.0
METAGGA = R2SCAN
ICORELEVEL = 2
CLNT = 2
CLN = 1
CLL = 0
CLZ = 1

       N       E                     dE             d eps       ncg     rms          rms(c)
DAV:   6    -0.846323308415E+03    0.53825E-04   -0.17353E-03  3570   0.104E-01    0.630E-02
DAV:   7    -0.846323281522E+03    0.26893E-04   -0.27449E-04  2565   0.411E-02
   1 F= -.84632328E+03 E0= -.84632328E+03  d E =-.432130E-14
the core state eigenenergies are
  17-  1s  -1044.7440  2s    -53.9145

       N       E                     dE             d eps       ncg     rms          rms(c)
DAV:  17    -0.103070128275E+04    0.19665E-03   -0.45783E-04  3120   0.387E-02    0.224E-01
DAV:  18    -0.103070126658E+04    0.16173E-04   -0.47921E-05  2040   0.178E-02
   1 F= -.10307013E+04 E0= -.10307013E+04  d E =-.914211E-47
```

VASP's list of core levels for the supercell without the hole has it at -1044.7440 eV. So the hole adds (-1030.701) − (-846.323) + (-1044.744) + 0.416 = -1228.706 eV to the level's depth.

A hole in Sr1's 3d shell, on a 2×2×2 mesh. The settings with the hole are below, and then the last cycles without it and with it.

```
ENCUT = 450
LREAL = Auto
NBANDS = 171
ISMEAR = 0
SIGMA = 0.03
METAGGA = R2SCAN
ICORELEVEL = 2
CLNT = 3
CLN = 3
CLL = 2
CLZ = 1
NELECT = 320.0

       N       E                     dE             d eps       ncg     rms          rms(c)
DAV:   6    -0.851086908852E+03    0.20330E-04   -0.12290E-03  2360   0.837E-02    0.117E-01
DAV:   7    -0.851086918357E+03   -0.95056E-05   -0.16986E-04  1416   0.383E-02
   1 F= -.85108692E+03 E0= -.85108692E+03  d E =-.228821E-29
the core state eigenenergies are
  49-  1s -16011.9126  2s  -2178.7807  2p  -1939.9801  3s   -338.2207  3p   -259.8717
       3d   -130.1283

       N       E                     dE             d eps       ncg     rms          rms(c)
DAV:  21    -0.975419538395E+03    0.22237E-03   -0.42444E-04  1808   0.506E-02    0.331E-01
DAV:  22    -0.975419488191E+03    0.50203E-04   -0.16590E-04  1560   0.297E-02
   1 F= -.97541949E+03 E0= -.97541949E+03  d E =-.676726E-33
```

VASP's list of core levels for the supercell without the hole has it at -130.1283 eV. So the hole adds (-975.419) − (-851.087) + (-130.128) + 0.416 = -254.045 eV to the level's depth.

A hole in Te1's 3d shell, on a 2×2×2 mesh. The settings with the hole are below, and then the last cycles without it and with it.

```
ENCUT = 450
LREAL = Auto
NBANDS = 171
ISMEAR = 0
SIGMA = 0.03
METAGGA = R2SCAN
ICORELEVEL = 2
CLNT = 4
CLN = 3
CLL = 2
CLZ = 1
NELECT = 320.0

       N       E                     dE             d eps       ncg     rms          rms(c)
DAV:   6    -0.846368740218E+03    0.26105E-04   -0.18405E-03  2480   0.105E-01    0.613E-02
DAV:   7    -0.846368721192E+03    0.19026E-04   -0.30055E-04  1608   0.442E-02
   1 F= -.84636872E+03 E0= -.84636872E+03  d E =-.992150E-27
the core state eigenenergies are
  57-  1s -31736.2612  2s  -4885.6723  2p  -4391.2926  3s   -976.3669  3p   -814.4673
       3d   -569.8527  4s   -163.5790  4p   -112.8656  4d    -38.3230

       N       E                     dE             d eps       ncg     rms          rms(c)
DAV:  14    -0.815215984955E+03   -0.99140E-05   -0.10253E-03  2016   0.640E-02    0.184E-01
DAV:  15    -0.815215993516E+03   -0.85611E-05   -0.54015E-05  1264   0.185E-02
   1 F= -.81521599E+03 E0= -.81521599E+03  d E =-.290398E-30
```

VASP's list of core levels for the supercell without the hole has it at -569.8527 eV. So the hole adds (-815.216) − (-846.369) + (-569.853) + 0.416 = -538.284 eV to the level's depth.

A hole in Te2's 3d shell, on a 2×2×2 mesh. The settings with the hole are below, and then the last cycles without it and with it.

```
ENCUT = 450
LREAL = Auto
NBANDS = 171
ISMEAR = 0
SIGMA = 0.03
METAGGA = R2SCAN
ICORELEVEL = 2
CLNT = 4
CLN = 3
CLL = 2
CLZ = 1
NELECT = 320.0

       N       E                     dE             d eps       ncg     rms          rms(c)
DAV:   6    -0.846368682530E+03    0.16789E-04   -0.19285E-03  2536   0.106E-01    0.638E-02
DAV:   7    -0.846368659263E+03    0.23267E-04   -0.30800E-04  1600   0.449E-02
   1 F= -.84636866E+03 E0= -.84636866E+03  d E =-.126201E-24
the core state eigenenergies are
  57-  1s -31736.4853  2s  -4885.9014  2p  -4391.5210  3s   -976.6033  3p   -814.7037
       3d   -570.0884  4s   -163.8283  4p   -113.1165  4d    -38.5788

       N       E                     dE             d eps       ncg     rms          rms(c)
DAV:  13    -0.815009091652E+03    0.40231E-03   -0.13384E-03  2160   0.672E-02    0.151E-01
DAV:  14    -0.815009029349E+03    0.62303E-04   -0.41147E-04  1896   0.512E-02
   1 F= -.81500903E+03 E0= -.81500903E+03  d E =-.462973E-25
```

VASP's list of core levels for the supercell without the hole has it at -570.0884 eV. So the hole adds (-815.009) − (-846.369) + (-570.088) + 0.416 = -538.313 eV to the level's depth.

| Site | Depth (eV) | Hole taken from | What it adds (eV) | Sum (eV) |
| --- | --- | --- | --- | --- |
| F1 | 669.671 | F1 | -845.327 | -175.656 |
| F2 | 669.738 | F2 | -845.091 | -175.354 |
| Na1 | 1047.073 | Na1 | -1228.642 | -181.569 |
| Na2 | 1047.288 | Na2 | -1228.677 | -181.389 |
| Na3 | 1047.233 | Na3 | -1228.706 | -181.473 |
| Sr1 | 132.653 | Sr1 | -254.045 | -121.392 |
| Te1 | 572.334 | Te1 | -538.284 | 34.050 |
| Te2 | 572.572 | Te2 | -538.313 | 34.259 |

## Na2Te, a competing phase

Within 0.02 Å its space group is Fm-3m, and its cell of 3 atoms has these vectors in Å, which fix x, y and z: a₁ = (0.0000, 3.6150, 3.6150); a₂ = (3.6150, 0.0000, 3.6150); a₃ = (3.6150, 3.6150, 0.0000). Each atom's number in VASP's tables for this cell (a supercell has its own), its site and its fractional coordinates are:

```
  1 Na1   0.25000 0.25000 0.25000
  2 Na1   0.75000 0.75000 0.75000
  3 Te1   0.00000 0.00000 0.00000
```

| Site | Atoms in the cell | Neighbours (within 1.2 times either atom's nearest, as they are or scaled by covalent radii, with no atom but hydrogen between; a cation among anions lists only those) |
| --- | --- | --- |
| Na1 | 2 | 4 Te at 3.13 Å |
| Te1 | 1 | 8 Na at 3.13 Å |

The ground state in r²SCAN, on a 6×6×6 mesh, where the highest filled level is at 0.5939 and the lowest empty one at 3.3321 eV. Its core levels, by atom, are:

```
       N       E                     dE             d eps       ncg     rms          rms(c)
DAV:  10    -0.359278377185E+02    0.85815E-08   -0.29070E-09   424   0.513E-04
   1 F= -.35927838E+02 E0= -.35927838E+02  d E =-.296530E-19

the core state eigenenergies are
   1-  1s  -1046.3665  2s    -55.5317
   2-  1s  -1046.3665  2s    -55.5317
   3-  1s -31737.8917  2s  -4887.3037  2p  -4392.9239  3s   -977.9987  3p   -816.0992
       3d   -571.4845  4s   -165.2117  4p   -114.4985  4d    -39.9564
```

The ground state in LAK, on a 6×6×6 mesh, where the highest filled level is at 0.7043 and the lowest empty one at 3.6162 eV. Its core levels, by atom, are:

```
       N       E                     dE             d eps       ncg     rms          rms(c)
DAV:   9     0.261401806170E+02    0.12816E-06   -0.14488E-08   420   0.117E-03
   1 F= 0.26140181E+02 E0= 0.26140181E+02  d E =-.129070E-12

the core state eigenenergies are
   1-  1s  -1047.9644  2s    -57.1096
   2-  1s  -1047.9644  2s    -57.1096
   3-  1s -31761.5287  2s  -4900.6176  2p  -4407.3177  3s   -983.2458  3p   -821.4815
       3d   -577.5132  4s   -167.7306  4p   -116.9157  4d    -41.8582
```

A level's depth is the highest filled level less its own energy:

| Site | Shell | Depth in r²SCAN (eV) | Depth in LAK (eV) |
| --- | --- | --- | --- |
| Na1 | 1s | 1046.960 | 1048.669 |
| Te1 | 3d | 572.078 | 578.217 |

Its holes are made in a supercell of 24 atoms, in which a hole's images lie at least 10.2 Å away. The electron leaves the cell, whose charge a uniform background cancels.

The charge's images are screened by the electrons' permittivity, which r²SCAN gives, for independent particles and at zero frequency, as:

```
  frequency dependent      REAL DIELECTRIC FUNCTION (independent particle, no local field effects) density-density
     E(ev)        X           Y           Z          XY          YZ          ZX
  --------------------------------------------------------------------------------------------------------------
    0.000000    4.153350    4.153350    4.153350    0.000000    0.000000    0.000000
```

With it, Ewald's sum for a point charge in this supercell gives 0.550 eV, which the images have taken off the hole's energy and is added back.

A hole in Na1's 1s shell, on a 2×2×2 mesh. The settings with the hole are below, and then the last cycles without it and with it.

```
ENCUT = 450
LREAL = Auto
NBANDS = 43
ISMEAR = 0
SIGMA = 0.03
NELECT = 70.0
METAGGA = R2SCAN
ICORELEVEL = 2
CLNT = 1
CLN = 1
CLL = 0
CLZ = 1

       N       E                     dE             d eps       ncg     rms          rms(c)
DAV:   6    -0.287505688621E+03   -0.65947E-04   -0.62828E-05   228   0.368E-02    0.478E-02
DAV:   7    -0.287505674910E+03    0.13712E-04   -0.22594E-05   188   0.216E-02
   1 F= -.28750567E+03 E0= -.28750567E+03  d E =-.115411E-19
the core state eigenenergies are
   1-  1s  -1046.1832  2s    -55.3444

       N       E                     dE             d eps       ncg     rms          rms(c)
DAV:  14    -0.470667211381E+03    0.32025E-04   -0.45704E-05   244   0.220E-02    0.231E-02
DAV:  15    -0.470667223699E+03   -0.12319E-04   -0.54361E-06   192   0.120E-02
   1 F= -.47066722E+03 E0= -.47066722E+03  d E =-.674973E-12
```

VASP's list of core levels for the supercell without the hole has it at -1046.1832 eV. So the hole adds (-470.667) − (-287.506) + (-1046.183) + 0.550 = -1228.795 eV to the level's depth.

A hole in Te1's 3d shell, on a 2×2×2 mesh. The settings with the hole are below, and then the last cycles without it and with it.

```
ENCUT = 450
LREAL = Auto
NBANDS = 40
ISMEAR = 0
SIGMA = 0.03
METAGGA = R2SCAN
ICORELEVEL = 2
CLNT = 2
CLN = 3
CLL = 2
CLZ = 1
NELECT = 64.0

       N       E                     dE             d eps       ncg     rms          rms(c)
DAV:   6    -0.287517290284E+03   -0.28752E-04   -0.13228E-04   248   0.414E-02    0.462E-02
DAV:   7    -0.287517288190E+03    0.20935E-05   -0.13706E-05   144   0.205E-02
   1 F= -.28751729E+03 E0= -.28751729E+03  d E =-.656950E-13
the core state eigenenergies are
  17-  1s -31737.6950  2s  -4887.1059  2p  -4392.7262  3s   -977.7994  3p   -815.8998
       3d   -571.2853  4s   -165.0094  4p   -114.2959  4d    -39.7527

       N       E                     dE             d eps       ncg     rms          rms(c)
DAV:  13    -0.255037848045E+03    0.43846E-04   -0.18525E-04   288   0.428E-02    0.246E-02
DAV:  14    -0.255037849326E+03   -0.12804E-05   -0.99977E-06   136   0.131E-02
   1 F= -.25503785E+03 E0= -.25503785E+03  d E =-.232866E-18
```

VASP's list of core levels for the supercell without the hole has it at -571.2853 eV. So the hole adds (-255.038) − (-287.517) + (-571.285) + 0.550 = -538.256 eV to the level's depth.

| Site | Depth (eV) | Hole taken from | What it adds (eV) | Sum (eV) |
| --- | --- | --- | --- | --- |
| Na1 | 1046.960 | Na1 | -1228.795 | -181.835 |
| Te1 | 572.078 | Te1 | -538.256 | 33.822 |

## SrF2, a competing phase

Within 0.02 Å its space group is Fm-3m, and its cell of 3 atoms has these vectors in Å, which fix x, y and z: a₁ = (0.0000, 2.8826, 2.8826); a₂ = (2.8826, 0.0000, 2.8826); a₃ = (2.8826, 2.8826, 0.0000). Each atom's number in VASP's tables for this cell (a supercell has its own), its site and its fractional coordinates are:

```
  1 F1    0.25000 0.25000 0.25000
  2 F1    0.75000 0.75000 0.75000
  3 Sr1   0.50000 0.50000 0.50000
```

| Site | Atoms in the cell | Neighbours (within 1.2 times either atom's nearest, as they are or scaled by covalent radii, with no atom but hydrogen between; a cation among anions lists only those) |
| --- | --- | --- |
| F1 | 2 | 4 Sr at 2.50 Å; 6 F at 2.88 Å |
| Sr1 | 1 | 8 F at 2.50 Å |

The ground state in r²SCAN, on a 7×7×7 mesh, where the highest filled level is at -0.8703 and the lowest empty one at 6.8157 eV. Its core levels, by atom, are:

```
       N       E                     dE             d eps       ncg     rms          rms(c)
DAV:   7    -0.387689484692E+02    0.56580E-06   -0.54777E-07  1504   0.553E-03
   1 F= -.38768948E+02 E0= -.38768948E+02  d E =-.767075E-12

the core state eigenenergies are
   1-  1s   -666.4189
   2-  1s   -666.4189
   3-  1s -16009.9854  2s  -2176.8809  2p  -1938.0770  3s   -336.3565  3p   -258.0082
       3d   -128.2657
```

The ground state in LAK, on a 7×7×7 mesh, where the highest filled level is at -0.8511 and the lowest empty one at 6.5011 eV. Its core levels, by atom, are:

```
       N       E                     dE             d eps       ncg     rms          rms(c)
DAV:  16    -0.599798421292E+00   -0.90691E-07   -0.25375E-08   880   0.113E-03
   1 F= -.59979842E+00 E0= -.59979842E+00  d E =-.223651E-37

the core state eigenenergies are
   1-  1s   -667.3601
   2-  1s   -667.3601
   3-  1s -16026.4181  2s  -2185.4389  2p  -1947.5458  3s   -340.3006  3p   -261.7387
       3d   -131.5084
```

A level's depth is the highest filled level less its own energy:

| Site | Shell | Depth in r²SCAN (eV) | Depth in LAK (eV) |
| --- | --- | --- | --- |
| F1 | 1s | 665.549 | 666.509 |
| Sr1 | 3d | 127.395 | 130.657 |

Its holes are made in a supercell of 39 atoms, in which a hole's images lie at least 9.1 Å away. The electron leaves the cell, whose charge a uniform background cancels.

The charge's images are screened by the electrons' permittivity, which r²SCAN gives, for independent particles and at zero frequency, as:

```
  frequency dependent      REAL DIELECTRIC FUNCTION (independent particle, no local field effects) density-density
     E(ev)        X           Y           Z          XY          YZ          ZX
  --------------------------------------------------------------------------------------------------------------
    0.000000    2.216280    2.216280    2.216280   -0.000000    0.000000   -0.000000
```

With it, Ewald's sum for a point charge in this supercell gives 1.097 eV, which the images have taken off the hole's energy and is added back.

A hole in F1's 1s shell, on a 2×2×2 mesh. The settings with the hole are below, and then the last cycles without it and with it.

```
ENCUT = 450
LREAL = Auto
NBANDS = 164
ISMEAR = 0
SIGMA = 0.03
METAGGA = R2SCAN
ICORELEVEL = 2
CLNT = 1
CLN = 1
CLL = 0
CLZ = 1
NELECT = 312.0

       N       E                     dE             d eps       ncg     rms          rms(c)
DAV:   5    -0.442288905223E+03   -0.26694E-03   -0.24455E-03  1944   0.199E-01    0.106E-01
DAV:   6    -0.442288919540E+03   -0.14317E-04   -0.18811E-04  1272   0.606E-02
   1 F= -.44228892E+03 E0= -.44228892E+03  d E =-.201397E-14
the core state eigenenergies are
   1-  1s   -668.1345

       N       E                     dE             d eps       ncg     rms          rms(c)
DAV:  11    -0.619828882638E+03    0.20451E-04   -0.48689E-04  1376   0.667E-02    0.613E-02
DAV:  12    -0.619828875705E+03    0.69332E-05   -0.74477E-05   936   0.412E-02
   1 F= -.61982888E+03 E0= -.61982888E+03  d E =-.801676E-20
```

VASP's list of core levels for the supercell without the hole has it at -668.1345 eV. So the hole adds (-619.829) − (-442.289) + (-668.135) + 1.097 = -844.577 eV to the level's depth.

A hole in Sr1's 3d shell, on a 2×2×2 mesh. The settings with the hole are below, and then the last cycles without it and with it.

```
ENCUT = 450
LREAL = Auto
NBANDS = 164
ISMEAR = 0
SIGMA = 0.03
METAGGA = R2SCAN
ICORELEVEL = 2
CLNT = 2
CLN = 3
CLL = 2
CLZ = 1
NELECT = 312.0

       N       E                     dE             d eps       ncg     rms          rms(c)
DAV:   6    -0.447064392564E+03   -0.43870E-04   -0.12186E-04  1064   0.376E-02    0.294E-02
DAV:   7    -0.447064402227E+03   -0.96622E-05   -0.21733E-05   800   0.144E-02
   1 F= -.44706440E+03 E0= -.44706440E+03  d E =-.420764E-15
the core state eigenenergies are
  27-  1s -16011.3745  2s  -2178.2689  2p  -1939.4651  3s   -337.7430  3p   -259.3946
       3d   -129.6520

       N       E                     dE             d eps       ncg     rms          rms(c)
DAV:  16    -0.571238450617E+03    0.11458E-02   -0.28957E-03  1360   0.203E-01    0.166E-01
DAV:  17    -0.571238468885E+03   -0.18268E-04   -0.27032E-04  1264   0.492E-02
   1 F= -.57123847E+03 E0= -.57123847E+03  d E =-.481929E-20
```

VASP's list of core levels for the supercell without the hole has it at -129.6520 eV. So the hole adds (-571.238) − (-447.064) + (-129.652) + 1.097 = -252.729 eV to the level's depth.

| Site | Depth (eV) | Hole taken from | What it adds (eV) | Sum (eV) |
| --- | --- | --- | --- | --- |
| F1 | 665.549 | F1 | -844.577 | -179.028 |
| Sr1 | 127.395 | Sr1 | -252.729 | -125.333 |

## Shifts

The mean of F's sums in SrF2, weighted by atoms, is -179.028 eV. So F1's line lies at -175.656 − (-179.028) = +3.37 eV from it. The column without the hole is the same difference of the depths alone, and the error bar is how much that changes in LAK.

| Element | Reference | Mean of its sums (eV) |
| --- | --- | --- |
| F | SrF2 | -179.028 |
| Na | Na2Te | -181.835 |
| Sr | SrF2 | -125.333 |
| Te | Na2Te | 33.822 |

| Line | Phase | Site | Atoms | Reference | Shift (eV) | That shell's level, without the hole (eV) | Own hole |
| --- | --- | --- | --- | --- | --- | --- | --- |
| F 1s | F1-1 | F1 | 2 | SrF2 | +3.37 ± 0.05 | +4.12 | yes |
| F 1s | F1-1 | F2 | 2 | SrF2 | +3.67 ± 0.12 | +4.19 | yes |
| Na 1s | F1-1 | Na1 | 4 | Na2Te | +0.27 ± 0.04 | +0.11 | yes |
| Na 1s | F1-1 | Na2 | 2 | Na2Te | +0.45 ± 0.03 | +0.33 | yes |
| Na 1s | F1-1 | Na3 | 2 | Na2Te | +0.36 ± 0.03 | +0.27 | yes |
| Sr 3d | F1-1 | Sr1 | 2 | SrF2 | +3.94 ± 0.02 | +5.26 | yes |
| Te 3d | F1-1 | Te1 | 2 | Na2Te | +0.23 ± 0.03 | +0.26 | yes |
| Te 3d | F1-1 | Te2 | 2 | Na2Te | +0.44 ± 0.03 | +0.49 | yes |

The spacing of two elements' lines needs no valence top, and no correction for images while both holes stay compact, so its change from a competing phase is the surer mark. Its error bar is how much the same change, taken from the depths alone, differs in LAK.

| Lines | Phase | Competing phase | Difference of the mean sums (eV) | The same in the competing phase (eV) | Change (eV) |
| --- | --- | --- | --- | --- | --- |
| Sr 3d − F 1s | F1-1 | SrF2 | 54.113 | 53.695 | +0.42 ± 0.06 |
| Te 3d − Na 1s | F1-1 | Na2Te | 215.655 | 215.657 | +0.00 ± 0.07 |

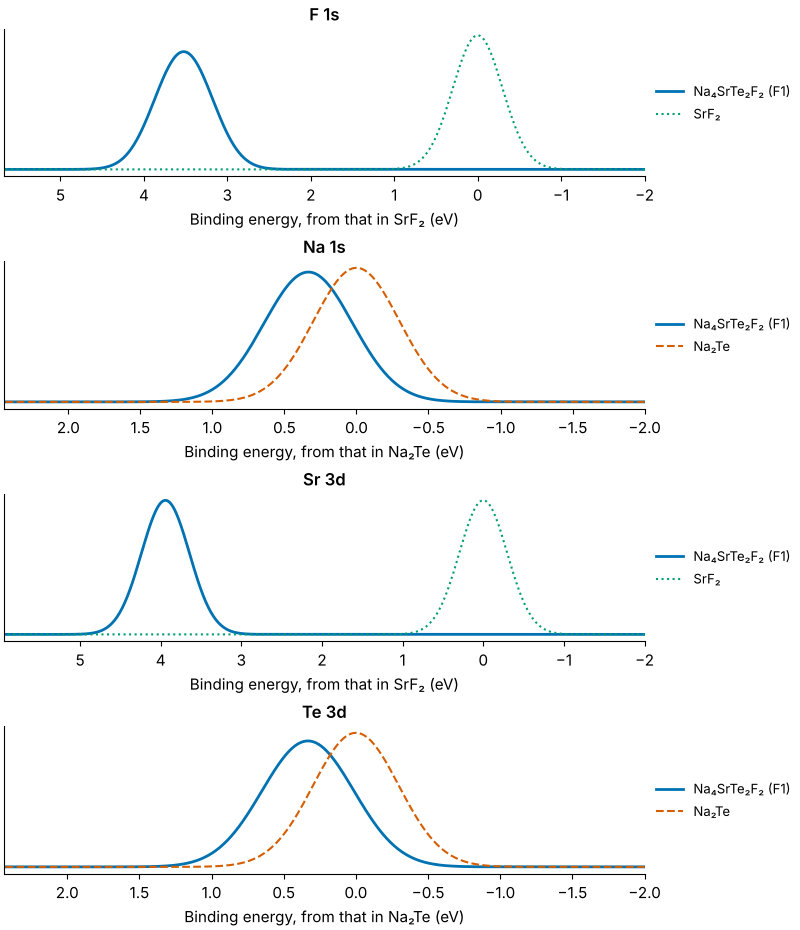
The core-level photoemission lines of Na4SrTe2F2 (F1) and of its competing phases, with a core hole, in r²SCAN. Each crystal's energies are counted from its own valence top, or Fermi level if it has no gap, so unless both are metals, an offset between two crystals' lines includes the difference between those zeros. Each panel's zero is the mean line of the phase that its axis names. Lines are drawn 0.7 eV wide, without spin–orbit partners or satellites.

## Wall times

Each is the whole time from the start to the converged result. Like runs can differ several times over from one machine to another.

```
VASP, r²SCAN, core levels, Na4SrTe2F2 (F1-1), 18 atoms, 500 eV, 5×4×2 k-points: 3.0 min on 16 virtual CPU cores (Intel(R) Xeon(R) Processor)
VASP, LAK, core levels, Na4SrTe2F2 (F1-1), 18 atoms, 500 eV, 5×4×2 k-points: 3.1 min on 16 virtual CPU cores (AMD EPYC)
VASP, r²SCAN, permittivity, Na4SrTe2F2 (F1-1), 18 atoms, 450 eV, 5×3×2 k-points: 2.9 min on 16 virtual CPU cores (Intel(R) Xeon(R) Processor @ 2.80GHz)
VASP, r²SCAN, ground state, a hole in F1's 1s and its K edge, Na4SrTe2F2 (F1-1), 72 atoms, 450 eV, 2×2×2 k-points, then 1080 bands on 3×3×2: 15.3 min on 60 virtual CPU cores (Intel(R) Xeon(R) Processor)
VASP, r²SCAN, ground state, a hole in F2's 1s and its K edge, Na4SrTe2F2 (F1-1), 72 atoms, 450 eV, 2×2×2 k-points, then 1080 bands on 3×3×2: 22.7 min on 60 virtual CPU cores (Intel(R) Xeon(R) Processor)
VASP, r²SCAN, ground state, a hole in Na1's 1s and its K edge, Na4SrTe2F2 (F1-1), 72 atoms, 450 eV, 2×2×2 k-points, then 1080 bands on 3×3×2: 18.0 min on 60 virtual CPU cores (Intel(R) Xeon(R) Processor)
VASP, r²SCAN, ground state, a hole in Na2's 1s and its K edge, Na4SrTe2F2 (F1-1), 72 atoms, 450 eV, 2×2×2 k-points, then 1080 bands on 3×3×2: 11.2 min on 60 virtual CPU cores (Intel(R) Xeon(R) Processor)
VASP, r²SCAN, ground state, a hole in Na3's 1s and its K edge, Na4SrTe2F2 (F1-1), 72 atoms, 450 eV, 2×2×2 k-points, then 1080 bands on 3×3×2: 16.1 min on 60 virtual CPU cores (Intel(R) Xeon(R) Processor)
VASP, r²SCAN, ground state and a hole in Sr1's 3d, Na4SrTe2F2 (F1-1), 72 atoms, 450 eV, 2×2×2 k-points: 17.3 min on 16 virtual CPU cores (AMD EPYC)
VASP, r²SCAN, ground state and a hole in Te1's 3d, Na4SrTe2F2 (F1-1), 72 atoms, 450 eV, 2×2×2 k-points: 10.8 min on 16 virtual CPU cores (AMD EPYC)
VASP, r²SCAN, ground state and a hole in Te2's 3d, Na4SrTe2F2 (F1-1), 72 atoms, 450 eV, 2×2×2 k-points: 10.6 min on 16 virtual CPU cores (AMD EPYC)
VASP, r²SCAN, core levels, Na2Te, 3 atoms, 500 eV, 6×6×6 k-points: 0.42 min on 16 virtual CPU cores (Intel(R) Xeon(R) Processor)
VASP, LAK, core levels, Na2Te, 3 atoms, 500 eV, 6×6×6 k-points: 1.1 min on 16 virtual CPU cores (Intel(R) Xeon(R) Processor)
VASP, r²SCAN, permittivity, Na2Te, 3 atoms, 450 eV, 7×7×7 k-points: 0.40 min on 16 virtual CPU cores (AMD EPYC)
VASP, r²SCAN, ground state, a hole in Na1's 1s and its K edge, Na2Te, 24 atoms, 450 eV, 2×2×2 k-points, then 464 bands on 3×3×3: 3.5 min on 16 virtual CPU cores (Intel(R) Xeon(R) Processor)
VASP, r²SCAN, ground state and a hole in Te1's 3d, Na2Te, 24 atoms, 450 eV, 2×2×2 k-points: 2.5 min on 16 virtual CPU cores (Intel(R) Xeon(R) Processor)
VASP, r²SCAN, core levels, SrF2, 3 atoms, 500 eV, 7×7×7 k-points: 0.27 min on 16 virtual CPU cores (AMD EPYC)
VASP, LAK, core levels, SrF2, 3 atoms, 500 eV, 7×7×7 k-points: 1.2 min on 16 virtual CPU cores (AMD EPYC)
VASP, r²SCAN, permittivity, SrF2, 3 atoms, 450 eV, 6×6×6 k-points: 0.30 min on 16 virtual CPU cores (Intel(R) Xeon(R) Processor)
VASP, r²SCAN, ground state, a hole in F1's 1s and its K edge, SrF2, 39 atoms, 450 eV, 2×2×2 k-points, then 512 bands on 3×3×3: 4.9 min on 16 virtual CPU cores (AMD EPYC)
VASP, r²SCAN, ground state and a hole in Sr1's 3d, SrF2, 39 atoms, 450 eV, 2×2×2 k-points: 2.5 min on 16 virtual CPU cores (AMD EPYC)
```
